# The melt: density, structure, diffusion and viscosity: Na4SrTe2F2, polymorph F1

The nominal charges in Na4SrTe2F2 are Na +1, Sr +2, Te -2 and F -1.

Classical molecular dynamics of the melt in a learned interatomic potential, with diffusion from mean squared displacements and viscosity from the Green–Kubo relation. A melt has no memory of a polymorph, so this holds for the composition. The box holds 216 atoms for 82 ps, so the melt cannot part into two liquids or lose a gas as a real one might, and diffusion in so small a box is somewhat too slow. The nuclei are classical, and the potential has no explicit electrons.

A box of 216 atoms was melted at 1800 K and drawn out into a cube. Copies were run at 1.05, 1.2 and 1.35 times 1290 K, from which a slab of polymorph F1 showed signs of melting beside its melt in the runs on the crystal. The melting point may lie well below that. Each settled for 12 ps and was measured for 20 ps at zero pressure, and then ran for 50 ps at its mean volume with a weak thermostat. The time step was 2 fs.

A run is left out if it swelled to over 2.5 times the volume of the crystal at rest, as when something boils off, or if its volume drifted steadily by over 6% from the first three tenths of the measured stretch to the last three. So is any run hotter than one that swelled.

| T (K) | Volume over the crystal's | Drift (%) | Kept |
| --- | --- | --- | --- |
| 1350 | 1.43 ± 0.02 | -3.1 | yes |
| 1550 | 1.49 ± 0.02 | 0.6 | yes |
| 1740 | 1.54 ± 0.04 | 0.5 | yes |

At 1350 K the volume still changed by over 3%, so the values there are rough.

## Density and heat capacity

The enthalpy is measured from the crystal at rest, whose volume is 21.99 Å³ per atom. Errors are from five blocks, and are doubled, since a melt's blocks are correlated. The density is 1.66054 × 52.531/V, where 52.531 is the mean atomic mass.

| T set (K) | T found (K) | Enthalpy (meV/atom) | V (Å³/atom) | Density (g/cm³) |
| --- | --- | --- | --- | --- |
| 1350 | 1350 | 524.3 ± 7.4 | 31.54 ± 0.42 | 2.766 ± 0.037 |
| 1550 | 1566 | 598.7 ± 6.0 | 32.65 ± 0.46 | 2.672 ± 0.038 |
| 1740 | 1756 | 664.1 ± 23.5 | 33.81 ± 0.88 | 2.580 ± 0.067 |

A melt that is still settling, or boiling, shows a drift. These are successive tenths of each measured stretch, as the enthalpy and V.

| Tenth | 1350 K | 1550 K | 1740 K |
| --- | --- | --- | --- |
| 1 | 514.2, 32.16 | 577.5, 31.50 | 656.0, 32.97 |
| 2 | 536.6, 32.43 | 598.5, 32.36 | 636.1, 33.14 |
| 3 | 536.3, 31.73 | 621.9, 33.34 | 660.1, 33.33 |
| 4 | 531.8, 31.53 | 590.9, 33.12 | 673.0, 34.03 |
| 5 | 515.5, 31.43 | 615.8, 33.55 | 683.6, 34.60 |
| 6 | 513.1, 31.48 | 586.6, 32.55 | 683.9, 34.67 |
| 7 | 520.3, 31.26 | 590.4, 32.27 | 698.7, 35.44 |
| 8 | 514.9, 31.24 | 606.5, 32.64 | 689.2, 34.54 |
| 9 | 534.7, 31.17 | 619.9, 32.94 | 634.0, 33.07 |
| 10 | 525.8, 30.96 | 579.4, 32.24 | 626.3, 32.35 |

A straight line's slope is Σ (T − T̄) y / Σ (T − T̄)², with the temperatures found, and its error is from the points' errors or their scatter, whichever is larger. With y = ln V the expansion is 14.14/82531 = 171 ± 71 × 10⁻⁶/K, and with y the enthalpy the heat capacity is 28413/82531 = 0.3443 meV/K per atom, or 4.00 ± 0.69 k.

## Structure

g(r) is the density of one element's atoms at a distance r from another's, over their mean density. It was gathered in steps of 0.05 Å, and is printed in steps of 0.1 Å from the first that isn't empty.

At 1350 K:

| r (Å) | F–F | F–Na | F–Sr | F–Te | Na–Na | Na–Sr | Na–Te | Sr–Sr | Sr–Te | Te–Te |
| --- | --- | --- | --- | --- | --- | --- | --- | --- | --- | --- |
| 1.75 | 0 | 0.04 | 0 | 0 | 0 | 0 | 0 | 0 | 0 | 0 |
| 1.85 | 0 | 0.44 | 0 | 0 | 0 | 0 | 0 | 0 | 0 | 0 |
| 1.95 | 0 | 1.57 | 0.03 | 0 | 0 | 0 | 0 | 0 | 0 | 0 |
| 2.05 | 0 | 3.11 | 0.86 | 0 | 0 | 0 | 0 | 0 | 0 | 0 |
| 2.15 | 0 | 3.79 | 4.22 | 0 | 0 | 0 | 0 | 0 | 0 | 0 |
| 2.25 | 0.05 | 3.42 | 9.37 | 0 | 0 | 0 | 0 | 0 | 0 | 0 |
| 2.35 | 0.22 | 2.72 | 11.19 | 0 | 0.02 | 0 | 0.01 | 0 | 0 | 0 |
| 2.45 | 0.45 | 1.94 | 9.89 | 0 | 0.04 | 0 | 0.05 | 0 | 0 | 0 |
| 2.55 | 0.67 | 1.48 | 6.16 | 0 | 0.12 | 0.01 | 0.22 | 0 | 0 | 0 |
| 2.65 | 1.25 | 1.14 | 4.19 | 0 | 0.17 | 0 | 0.77 | 0 | 0 | 0 |
| 2.75 | 1.67 | 0.88 | 2.87 | 0.01 | 0.31 | 0.01 | 1.66 | 0 | 0.03 | 0 |
| 2.85 | 2.30 | 0.70 | 1.64 | 0.01 | 0.47 | 0.03 | 2.66 | 0 | 0.27 | 0 |
| 2.95 | 2.36 | 0.62 | 1.08 | 0.04 | 0.66 | 0.09 | 3.43 | 0 | 0.92 | 0 |
| 3.05 | 2.57 | 0.52 | 0.79 | 0.07 | 0.81 | 0.23 | 3.44 | 0.02 | 2.11 | 0 |
| 3.15 | 2.46 | 0.49 | 0.65 | 0.17 | 1.07 | 0.37 | 3.25 | 0.01 | 2.94 | 0 |
| 3.25 | 2.32 | 0.49 | 0.45 | 0.28 | 1.19 | 0.63 | 2.93 | 0.11 | 3.59 | 0 |
| 3.35 | 2.20 | 0.44 | 0.41 | 0.53 | 1.31 | 0.86 | 2.38 | 0.29 | 3.36 | 0 |
| 3.45 | 2.00 | 0.46 | 0.35 | 0.81 | 1.42 | 1.20 | 1.94 | 0.59 | 2.97 | 0 |
| 3.55 | 2.05 | 0.44 | 0.40 | 0.96 | 1.48 | 1.39 | 1.53 | 0.87 | 2.25 | 0 |
| 3.65 | 1.77 | 0.42 | 0.38 | 1.27 | 1.47 | 1.58 | 1.26 | 1.53 | 1.90 | 0.01 |
| 3.75 | 1.51 | 0.50 | 0.44 | 1.51 | 1.47 | 1.71 | 1.06 | 2.05 | 1.44 | 0.04 |
| 3.85 | 1.49 | 0.47 | 0.39 | 1.68 | 1.48 | 1.80 | 0.93 | 2.41 | 1.06 | 0.07 |
| 3.95 | 1.41 | 0.52 | 0.43 | 1.89 | 1.37 | 1.68 | 0.77 | 2.70 | 0.78 | 0.16 |
| 4.05 | 1.24 | 0.57 | 0.41 | 1.92 | 1.35 | 1.62 | 0.69 | 2.92 | 0.67 | 0.22 |
| 4.15 | 1.25 | 0.63 | 0.55 | 1.82 | 1.29 | 1.60 | 0.64 | 2.50 | 0.63 | 0.36 |
| 4.25 | 1.19 | 0.70 | 0.59 | 1.84 | 1.24 | 1.52 | 0.61 | 2.58 | 0.53 | 0.56 |
| 4.35 | 1.21 | 0.71 | 0.68 | 1.76 | 1.11 | 1.42 | 0.57 | 2.42 | 0.45 | 0.76 |
| 4.45 | 1.15 | 0.77 | 0.75 | 1.67 | 1.06 | 1.25 | 0.56 | 2.17 | 0.40 | 1.07 |
| 4.55 | 1.18 | 0.87 | 0.87 | 1.54 | 1.04 | 1.12 | 0.56 | 1.80 | 0.41 | 1.22 |
| 4.65 | 1.15 | 0.92 | 0.91 | 1.49 | 0.97 | 1.02 | 0.56 | 1.65 | 0.40 | 1.41 |
| 4.75 | 0.97 | 0.96 | 1.01 | 1.39 | 0.94 | 0.96 | 0.54 | 1.51 | 0.37 | 1.80 |
| 4.85 | 0.93 | 1.00 | 1.16 | 1.29 | 0.89 | 0.88 | 0.59 | 1.14 | 0.37 | 1.77 |
| 4.95 | 0.82 | 1.03 | 1.16 | 1.24 | 0.91 | 0.85 | 0.61 | 1.03 | 0.43 | 2.11 |
| 5.05 | 0.78 | 1.08 | 1.25 | 1.12 | 0.87 | 0.76 | 0.65 | 0.82 | 0.48 | 2.00 |
| 5.15 | 0.74 | 1.10 | 1.30 | 1.09 | 0.89 | 0.78 | 0.70 | 0.75 | 0.50 | 2.03 |
| 5.25 | 0.64 | 1.14 | 1.32 | 0.99 | 0.90 | 0.75 | 0.72 | 0.71 | 0.58 | 1.97 |
| 5.35 | 0.74 | 1.14 | 1.42 | 0.94 | 0.90 | 0.81 | 0.76 | 0.62 | 0.66 | 1.92 |
| 5.45 | 0.72 | 1.15 | 1.41 | 0.96 | 0.94 | 0.77 | 0.83 | 0.61 | 0.75 | 1.88 |
| 5.55 | 0.69 | 1.14 | 1.37 | 0.89 | 0.97 | 0.78 | 0.87 | 0.66 | 0.79 | 1.69 |
| 5.65 | 0.73 | 1.14 | 1.30 | 0.85 | 0.96 | 0.78 | 0.98 | 0.65 | 0.87 | 1.61 |
| 5.75 | 0.72 | 1.10 | 1.25 | 0.83 | 1.02 | 0.85 | 1.01 | 0.60 | 0.95 | 1.37 |
| 5.85 | 0.76 | 1.17 | 1.24 | 0.83 | 1.02 | 0.92 | 1.06 | 0.63 | 1.06 | 1.40 |
| 5.95 | 0.83 | 1.08 | 1.22 | 0.72 | 0.99 | 0.94 | 1.10 | 0.75 | 1.20 | 1.20 |

At 1550 K:

| r (Å) | F–F | F–Na | F–Sr | F–Te | Na–Na | Na–Sr | Na–Te | Sr–Sr | Sr–Te | Te–Te |
| --- | --- | --- | --- | --- | --- | --- | --- | --- | --- | --- |
| 1.75 | 0 | 0.07 | 0 | 0 | 0 | 0 | 0 | 0 | 0 | 0 |
| 1.85 | 0 | 0.62 | 0 | 0 | 0 | 0 | 0 | 0 | 0 | 0 |
| 1.95 | 0 | 1.95 | 0.07 | 0 | 0 | 0 | 0 | 0 | 0 | 0 |
| 2.05 | 0 | 3.13 | 1.35 | 0 | 0 | 0 | 0 | 0 | 0 | 0 |
| 2.15 | 0.01 | 3.67 | 5.17 | 0 | 0 | 0 | 0 | 0 | 0 | 0 |
| 2.25 | 0.07 | 3.28 | 9.30 | 0 | 0 | 0 | 0 | 0 | 0 | 0 |
| 2.35 | 0.22 | 2.69 | 10.13 | 0 | 0.03 | 0 | 0.01 | 0 | 0 | 0 |
| 2.45 | 0.43 | 2.05 | 8.39 | 0 | 0.05 | 0 | 0.05 | 0 | 0 | 0 |
| 2.55 | 0.59 | 1.60 | 5.84 | 0 | 0.11 | 0 | 0.36 | 0 | 0 | 0 |
| 2.65 | 1.15 | 1.17 | 3.71 | 0 | 0.22 | 0.01 | 0.94 | 0 | 0 | 0 |
| 2.75 | 1.47 | 0.93 | 2.34 | 0.01 | 0.35 | 0.02 | 1.90 | 0 | 0.12 | 0 |
| 2.85 | 1.80 | 0.77 | 1.74 | 0.03 | 0.46 | 0.06 | 2.58 | 0 | 0.38 | 0 |
| 2.95 | 1.88 | 0.68 | 0.92 | 0.06 | 0.69 | 0.18 | 3.17 | 0 | 1.18 | 0 |
| 3.05 | 2.13 | 0.58 | 0.86 | 0.12 | 0.83 | 0.25 | 3.29 | 0.02 | 2.17 | 0 |
| 3.15 | 2.14 | 0.54 | 0.74 | 0.24 | 1.05 | 0.47 | 3.12 | 0.06 | 3.16 | 0 |
| 3.25 | 2.06 | 0.55 | 0.47 | 0.42 | 1.19 | 0.68 | 2.67 | 0.22 | 3.78 | 0 |
| 3.35 | 1.94 | 0.50 | 0.37 | 0.57 | 1.31 | 0.90 | 2.27 | 0.32 | 3.43 | 0 |
| 3.45 | 1.76 | 0.48 | 0.34 | 0.78 | 1.39 | 1.14 | 1.88 | 0.59 | 2.95 | 0 |
| 3.55 | 1.69 | 0.51 | 0.30 | 1.07 | 1.42 | 1.37 | 1.55 | 0.68 | 2.43 | 0.01 |
| 3.65 | 1.48 | 0.51 | 0.35 | 1.31 | 1.46 | 1.49 | 1.30 | 1.07 | 1.92 | 0.03 |
| 3.75 | 1.41 | 0.49 | 0.36 | 1.52 | 1.43 | 1.51 | 1.05 | 2.04 | 1.35 | 0.07 |
| 3.85 | 1.33 | 0.56 | 0.30 | 1.68 | 1.38 | 1.67 | 0.93 | 1.96 | 1.13 | 0.12 |
| 3.95 | 1.41 | 0.57 | 0.37 | 1.91 | 1.32 | 1.71 | 0.80 | 2.51 | 0.93 | 0.18 |
| 4.05 | 1.24 | 0.59 | 0.42 | 1.93 | 1.25 | 1.74 | 0.73 | 2.33 | 0.76 | 0.33 |
| 4.15 | 1.19 | 0.62 | 0.47 | 1.81 | 1.34 | 1.51 | 0.65 | 2.43 | 0.62 | 0.39 |
| 4.25 | 1.15 | 0.67 | 0.57 | 1.84 | 1.21 | 1.54 | 0.62 | 2.54 | 0.58 | 0.58 |
| 4.35 | 1.18 | 0.76 | 0.57 | 1.82 | 1.12 | 1.32 | 0.62 | 2.13 | 0.59 | 0.80 |
| 4.45 | 1.05 | 0.75 | 0.68 | 1.72 | 1.07 | 1.33 | 0.59 | 1.73 | 0.43 | 1.01 |
| 4.55 | 1.05 | 0.84 | 0.76 | 1.63 | 1.01 | 1.21 | 0.58 | 1.70 | 0.40 | 1.25 |
| 4.65 | 1.00 | 0.93 | 0.77 | 1.60 | 1.01 | 1.09 | 0.58 | 1.61 | 0.46 | 1.43 |
| 4.75 | 1.00 | 0.98 | 0.92 | 1.46 | 0.99 | 0.95 | 0.62 | 1.17 | 0.46 | 1.54 |
| 4.85 | 0.83 | 0.98 | 0.99 | 1.33 | 0.92 | 0.92 | 0.62 | 1.07 | 0.50 | 1.66 |
| 4.95 | 0.75 | 1.05 | 1.02 | 1.31 | 0.93 | 0.84 | 0.61 | 0.96 | 0.47 | 1.80 |
| 5.05 | 0.73 | 1.08 | 1.10 | 1.16 | 0.93 | 0.87 | 0.68 | 0.97 | 0.51 | 1.79 |
| 5.15 | 0.72 | 1.10 | 1.14 | 1.14 | 0.90 | 0.81 | 0.70 | 0.79 | 0.56 | 1.89 |
| 5.25 | 0.70 | 1.12 | 1.30 | 1.13 | 0.90 | 0.83 | 0.73 | 0.81 | 0.61 | 1.87 |
| 5.35 | 0.70 | 1.12 | 1.16 | 1.04 | 0.94 | 0.80 | 0.77 | 0.72 | 0.69 | 1.84 |
| 5.45 | 0.63 | 1.16 | 1.19 | 0.95 | 0.97 | 0.81 | 0.81 | 0.62 | 0.72 | 1.76 |
| 5.55 | 0.72 | 1.18 | 1.23 | 0.92 | 0.96 | 0.81 | 0.89 | 0.78 | 0.79 | 1.58 |
| 5.65 | 0.70 | 1.12 | 1.28 | 0.92 | 0.97 | 0.79 | 0.93 | 0.70 | 0.87 | 1.54 |
| 5.75 | 0.68 | 1.16 | 1.27 | 0.82 | 1.00 | 0.88 | 0.97 | 0.76 | 0.99 | 1.40 |
| 5.85 | 0.73 | 1.16 | 1.23 | 0.81 | 1.00 | 0.91 | 1.07 | 0.76 | 1.02 | 1.35 |
| 5.95 | 0.75 | 1.08 | 1.14 | 0.76 | 1.03 | 0.92 | 1.08 | 0.74 | 1.12 | 1.21 |

At 1740 K:

| r (Å) | F–F | F–Na | F–Sr | F–Te | Na–Na | Na–Sr | Na–Te | Sr–Sr | Sr–Te | Te–Te |
| --- | --- | --- | --- | --- | --- | --- | --- | --- | --- | --- |
| 1.75 | 0 | 0.06 | 0 | 0 | 0 | 0 | 0 | 0 | 0 | 0 |
| 1.85 | 0 | 0.70 | 0.01 | 0 | 0 | 0 | 0 | 0 | 0 | 0 |
| 1.95 | 0 | 1.86 | 0.11 | 0 | 0 | 0 | 0 | 0 | 0 | 0 |
| 2.05 | 0 | 3.24 | 1.60 | 0 | 0 | 0 | 0 | 0 | 0 | 0 |
| 2.15 | 0.03 | 3.80 | 5.58 | 0 | 0.01 | 0 | 0 | 0 | 0 | 0 |
| 2.25 | 0.07 | 3.33 | 9.16 | 0 | 0.02 | 0 | 0 | 0 | 0 | 0 |
| 2.35 | 0.16 | 2.84 | 9.53 | 0 | 0.05 | 0 | 0.01 | 0 | 0 | 0 |
| 2.45 | 0.41 | 2.16 | 7.88 | 0 | 0.07 | 0 | 0.09 | 0 | 0 | 0 |
| 2.55 | 0.86 | 1.69 | 5.75 | 0 | 0.11 | 0 | 0.39 | 0 | 0 | 0 |
| 2.65 | 1.15 | 1.27 | 3.60 | 0.01 | 0.25 | 0 | 1.10 | 0 | 0.02 | 0 |
| 2.75 | 1.56 | 0.97 | 2.51 | 0.01 | 0.37 | 0.03 | 1.70 | 0 | 0.12 | 0 |
| 2.85 | 1.62 | 0.80 | 1.53 | 0.02 | 0.48 | 0.09 | 2.61 | 0 | 0.50 | 0 |
| 2.95 | 1.86 | 0.72 | 1.14 | 0.06 | 0.67 | 0.17 | 3.10 | 0.02 | 1.59 | 0 |
| 3.05 | 2.30 | 0.59 | 0.80 | 0.11 | 0.85 | 0.30 | 3.10 | 0 | 2.32 | 0 |
| 3.15 | 2.09 | 0.55 | 0.61 | 0.21 | 0.96 | 0.45 | 3.06 | 0.02 | 3.11 | 0 |
| 3.25 | 2.06 | 0.57 | 0.59 | 0.35 | 1.19 | 0.59 | 2.52 | 0.21 | 3.57 | 0 |
| 3.35 | 2.17 | 0.51 | 0.45 | 0.51 | 1.28 | 0.86 | 2.31 | 0.27 | 3.46 | 0 |
| 3.45 | 1.98 | 0.49 | 0.44 | 0.72 | 1.40 | 1.10 | 1.93 | 0.64 | 2.91 | 0.01 |
| 3.55 | 1.91 | 0.49 | 0.40 | 1.03 | 1.38 | 1.31 | 1.51 | 0.90 | 2.49 | 0.02 |
| 3.65 | 1.70 | 0.52 | 0.38 | 1.23 | 1.44 | 1.46 | 1.34 | 1.37 | 1.84 | 0.04 |
| 3.75 | 1.59 | 0.52 | 0.32 | 1.41 | 1.39 | 1.52 | 1.13 | 1.60 | 1.34 | 0.07 |
| 3.85 | 1.60 | 0.54 | 0.39 | 1.50 | 1.35 | 1.64 | 0.96 | 1.96 | 1.28 | 0.11 |
| 3.95 | 1.46 | 0.59 | 0.42 | 1.71 | 1.37 | 1.66 | 0.79 | 2.29 | 1.01 | 0.23 |
| 4.05 | 1.29 | 0.60 | 0.41 | 1.77 | 1.28 | 1.61 | 0.71 | 2.26 | 0.75 | 0.30 |
| 4.15 | 1.28 | 0.67 | 0.48 | 1.84 | 1.24 | 1.59 | 0.72 | 2.29 | 0.60 | 0.47 |
| 4.25 | 1.27 | 0.68 | 0.45 | 1.74 | 1.19 | 1.43 | 0.66 | 2.20 | 0.57 | 0.59 |
| 4.35 | 1.27 | 0.71 | 0.60 | 1.75 | 1.15 | 1.43 | 0.62 | 1.95 | 0.51 | 0.74 |
| 4.45 | 1.15 | 0.83 | 0.63 | 1.70 | 1.09 | 1.34 | 0.63 | 1.96 | 0.49 | 0.97 |
| 4.55 | 1.03 | 0.82 | 0.75 | 1.62 | 1.02 | 1.17 | 0.57 | 1.71 | 0.47 | 1.16 |
| 4.65 | 0.99 | 0.92 | 0.87 | 1.54 | 0.98 | 1.10 | 0.63 | 1.48 | 0.43 | 1.35 |
| 4.75 | 1.02 | 0.94 | 0.90 | 1.47 | 0.96 | 1.05 | 0.58 | 1.30 | 0.43 | 1.57 |
| 4.85 | 0.94 | 1.00 | 1.01 | 1.33 | 0.91 | 1.01 | 0.59 | 1.12 | 0.47 | 1.54 |
| 4.95 | 0.82 | 1.03 | 1.10 | 1.30 | 0.96 | 0.95 | 0.64 | 0.98 | 0.49 | 1.73 |
| 5.05 | 0.77 | 1.08 | 1.08 | 1.19 | 0.95 | 0.88 | 0.64 | 0.87 | 0.48 | 1.90 |
| 5.15 | 0.74 | 1.10 | 1.17 | 1.19 | 0.93 | 0.81 | 0.70 | 0.85 | 0.58 | 1.92 |
| 5.25 | 0.74 | 1.14 | 1.18 | 1.04 | 0.87 | 0.81 | 0.73 | 0.71 | 0.53 | 1.79 |
| 5.35 | 0.74 | 1.14 | 1.21 | 1.03 | 0.97 | 0.87 | 0.75 | 0.86 | 0.62 | 1.86 |
| 5.45 | 0.68 | 1.17 | 1.30 | 0.99 | 0.96 | 0.85 | 0.81 | 0.72 | 0.68 | 1.69 |
| 5.55 | 0.66 | 1.15 | 1.20 | 0.92 | 0.96 | 0.88 | 0.89 | 0.68 | 0.83 | 1.75 |
| 5.65 | 0.72 | 1.15 | 1.26 | 0.89 | 0.97 | 0.87 | 0.91 | 0.79 | 0.92 | 1.68 |
| 5.75 | 0.76 | 1.14 | 1.24 | 0.84 | 1.01 | 0.93 | 1.01 | 0.64 | 0.88 | 1.45 |
| 5.85 | 0.75 | 1.14 | 1.24 | 0.79 | 1.01 | 0.94 | 1.05 | 0.66 | 0.99 | 1.37 |
| 5.95 | 0.77 | 1.10 | 1.14 | 0.81 | 0.99 | 0.92 | 1.05 | 0.66 | 1.06 | 1.25 |

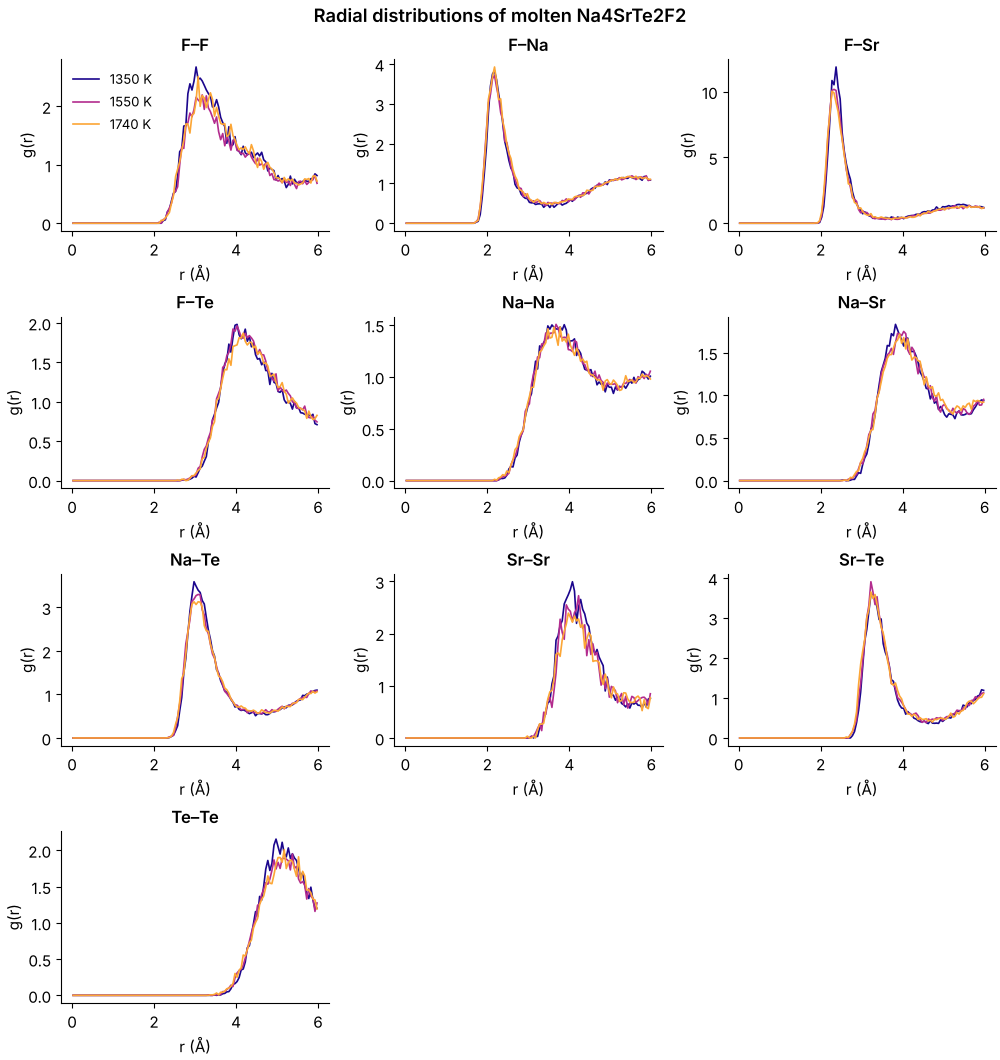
The radial distribution of each pair of elements in molten Na4SrTe2F2, at 1350, 1550 and 1740 K.

The number of neighbours is the integral of 4πr²ρ g(r) out to the minimum after the first peak, on the finer steps. A peak under 0.8 doesn't count, and a pair is left out unless g(r), smoothed, then falls to under 1 and under 0.6 of the peak within the range gathered.

| T (K) | Pair | Peak (Å) | Height | Minimum (Å) | Of the second round the first | Of the first round the second |
| --- | --- | --- | --- | --- | --- | --- |
| 1350 | F–F | 3.03 | 2.7 | 5.25 | 5.09 | 5.09 |
| 1550 | F–F | 3.18 | 2.2 | 5.50 | 4.88 | 4.88 |
| 1740 | F–F | 3.08 | 2.5 | 5.50 | 5.03 | 5.03 |
| 1350 | F–Na | 2.18 | 3.8 | 3.55 | 2.57 | 1.29 |
| 1550 | F–Na | 2.18 | 3.7 | 3.45 | 2.50 | 1.25 |
| 1740 | F–Na | 2.18 | 3.9 | 3.50 | 2.56 | 1.28 |
| 1350 | F–Sr | 2.38 | 11.9 | 3.50 | 1.47 | 2.95 |
| 1550 | F–Sr | 2.33 | 10.2 | 3.60 | 1.37 | 2.73 |
| 1740 | F–Sr | 2.27 | 10.0 | 3.75 | 1.34 | 2.69 |
| 1350 | Na–Na | 3.58 | 1.5 | 5.10 | 7.37 | 7.37 |
| 1350 | Na–Sr | 3.83 | 1.8 | 5.25 | 1.97 | 7.89 |
| 1550 | Na–Sr | 4.03 | 1.7 | 5.65 | 2.34 | 9.35 |
| 1740 | Na–Sr | 3.93 | 1.7 | 5.20 | 1.82 | 7.30 |
| 1350 | Na–Te | 2.98 | 3.6 | 4.75 | 3.35 | 6.69 |
| 1550 | Na–Te | 3.08 | 3.3 | 4.60 | 3.05 | 6.11 |
| 1740 | Na–Te | 3.08 | 3.1 | 4.80 | 3.18 | 6.35 |
| 1350 | Sr–Sr | 4.08 | 3.0 | 5.80 | 3.07 | 3.07 |
| 1550 | Sr–Sr | 4.23 | 2.7 | 5.45 | 2.47 | 2.47 |
| 1350 | Sr–Te | 3.28 | 3.6 | 4.80 | 3.06 | 1.53 |
| 1550 | Sr–Te | 3.23 | 3.9 | 4.55 | 2.93 | 1.47 |
| 1740 | Sr–Te | 3.23 | 3.6 | 4.75 | 3.04 | 1.52 |

## Diffusion

The mean squared displacement of F, in Å²:

| Time (ps) | 1350 K | 1550 K | 1740 K |
| --- | --- | --- | --- |
| 0.1 | 0.68 | 0.82 | 0.90 |
| 0.2 | 1.13 | 1.40 | 1.60 |
| 0.3 | 1.53 | 1.90 | 2.23 |
| 0.4 | 1.92 | 2.43 | 2.87 |
| 0.7 | 2.93 | 3.83 | 4.59 |
| 1.2 | 4.48 | 6.09 | 7.25 |
| 1.9 | 6.62 | 9.18 | 10.80 |
| 3.1 | 10.20 | 14.17 | 16.70 |
| 5.0 | 15.94 | 21.80 | 26.02 |
| 7.5 | 23.12 | 31.39 | 38.42 |
| 10.0 | 30.93 | 42.48 | 48.86 |
| 12.5 | 38.32 | 54.24 | 59.54 |
| 15.0 | 46.06 | 66.77 | 68.63 |
| 17.5 | 52.97 | 78.06 | 78.80 |
| 20.0 | 60.72 | 89.14 | 89.21 |

The mean squared displacement of Na, in Å²:

| Time (ps) | 1350 K | 1550 K | 1740 K |
| --- | --- | --- | --- |
| 0.1 | 0.86 | 1.01 | 1.10 |
| 0.2 | 1.65 | 2.02 | 2.29 |
| 0.3 | 2.30 | 2.89 | 3.35 |
| 0.4 | 2.91 | 3.71 | 4.37 |
| 0.7 | 4.60 | 6.08 | 7.33 |
| 1.2 | 7.21 | 9.93 | 12.14 |
| 1.9 | 10.75 | 15.25 | 18.79 |
| 3.1 | 16.65 | 24.54 | 30.22 |
| 5.0 | 26.07 | 39.29 | 48.32 |
| 7.5 | 38.58 | 57.80 | 73.10 |
| 10.0 | 51.58 | 75.87 | 96.88 |
| 12.5 | 63.30 | 94.60 | 120.72 |
| 15.0 | 76.26 | 113.30 | 145.17 |
| 17.5 | 87.72 | 130.72 | 171.29 |
| 20.0 | 101.03 | 151.05 | 199.83 |

The mean squared displacement of Sr, in Å²:

| Time (ps) | 1350 K | 1550 K | 1740 K |
| --- | --- | --- | --- |
| 0.1 | 0.27 | 0.31 | 0.34 |
| 0.2 | 0.62 | 0.72 | 0.81 |
| 0.3 | 0.89 | 1.06 | 1.22 |
| 0.4 | 1.14 | 1.38 | 1.62 |
| 0.7 | 1.81 | 2.29 | 2.72 |
| 1.2 | 2.82 | 3.70 | 4.33 |
| 1.9 | 4.24 | 5.59 | 6.51 |
| 3.1 | 6.61 | 8.60 | 10.07 |
| 5.0 | 10.43 | 13.62 | 15.49 |
| 7.5 | 15.20 | 20.32 | 23.48 |
| 10.0 | 20.36 | 27.43 | 30.48 |
| 12.5 | 26.48 | 34.85 | 37.46 |
| 15.0 | 31.29 | 43.24 | 44.11 |
| 17.5 | 36.92 | 51.95 | 51.06 |
| 20.0 | 42.88 | 60.28 | 56.52 |

The mean squared displacement of Te, in Å²:

| Time (ps) | 1350 K | 1550 K | 1740 K |
| --- | --- | --- | --- |
| 0.1 | 0.22 | 0.26 | 0.28 |
| 0.2 | 0.64 | 0.75 | 0.82 |
| 0.3 | 1.00 | 1.21 | 1.33 |
| 0.4 | 1.26 | 1.57 | 1.74 |
| 0.7 | 1.87 | 2.47 | 2.76 |
| 1.2 | 2.68 | 3.80 | 4.21 |
| 1.9 | 3.72 | 5.65 | 6.06 |
| 3.1 | 5.54 | 8.79 | 9.43 |
| 5.0 | 8.33 | 13.77 | 14.71 |
| 7.5 | 12.24 | 20.55 | 21.51 |
| 10.0 | 16.01 | 27.33 | 28.02 |
| 12.5 | 20.02 | 34.32 | 34.25 |
| 15.0 | 23.82 | 41.71 | 41.13 |
| 17.5 | 27.53 | 49.03 | 48.17 |
| 20.0 | 31.09 | 55.42 | 54.78 |

D is a sixth of the slope between a tenth and four tenths of the run, with an error from resampling the atoms. The table has it in 10⁻⁵ cm²/s, which is a tenth of an Å²/ps.

| Element | 1350 K | 1550 K | 1740 K |
| --- | --- | --- | --- |
| F | 4.98 ± 0.32 | 7.61 ± 0.68 | 6.91 ± 0.58 |
| Na | 8.28 ± 0.64 | 12.35 ± 0.83 | 16.65 ± 1.10 |
| Sr | 3.61 ± 0.37 | 5.22 ± 0.95 | 4.57 ± 0.68 |
| Te | 2.54 ± 0.26 | 4.67 ± 0.41 | 4.44 ± 0.37 |

## Viscosity

The viscosity is V/kT times the integral of a shear stress's correlation with itself. Five independent shear stresses were followed, each in two halves of the run, and the error is the standard error of those ten. The table has the integral in mPa s against its upper limit.

| Limit (ps) | 1350 K | 1550 K | 1740 K |
| --- | --- | --- | --- |
| 0.2 | 1.11 ± 0.10 | 0.93 ± 0.05 | 0.86 ± 0.03 |
| 0.4 | 1.49 ± 0.18 | 1.17 ± 0.09 | 1.07 ± 0.04 |
| 0.6 | 1.73 ± 0.23 | 1.29 ± 0.11 | 1.18 ± 0.05 |
| 0.8 | 1.95 ± 0.26 | 1.34 ± 0.14 | 1.23 ± 0.07 |
| 1.0 | 2.10 ± 0.30 | 1.37 ± 0.17 | 1.25 ± 0.09 |
| 1.2 | 2.26 ± 0.35 | 1.39 ± 0.20 | 1.25 ± 0.12 |
| 1.4 | 2.39 ± 0.40 | 1.46 ± 0.24 | 1.29 ± 0.14 |
| 1.6 | 2.59 ± 0.43 | 1.53 ± 0.27 | 1.35 ± 0.16 |
| 1.8 | 2.67 ± 0.46 | 1.60 ± 0.29 | 1.44 ± 0.18 |
| 2.0 | 2.72 ± 0.47 | 1.67 ± 0.29 | 1.53 ± 0.20 |
| 2.2 | 2.72 ± 0.50 | 1.75 ± 0.29 | 1.65 ± 0.20 |
| 2.4 | 2.72 ± 0.52 | 1.80 ± 0.31 | 1.78 ± 0.22 |
| 2.6 | 2.74 ± 0.52 | 1.82 ± 0.37 | 1.82 ± 0.23 |
| 2.8 | 2.68 ± 0.54 | 1.84 ± 0.41 | 1.84 ± 0.24 |
| 3.0 | 2.68 ± 0.55 | 1.85 ± 0.46 | 1.86 ± 0.24 |
| 3.2 | 2.66 ± 0.56 | 1.86 ± 0.48 | 1.86 ± 0.24 |
| 3.4 | 2.60 ± 0.59 | 1.81 ± 0.50 | 1.87 ± 0.26 |
| 3.6 | 2.51 ± 0.60 | 1.75 ± 0.54 | 1.81 ± 0.27 |
| 3.8 | 2.48 ± 0.62 | 1.68 ± 0.58 | 1.75 ± 0.27 |
| 4.0 | 2.48 ± 0.63 | 1.68 ± 0.60 | 1.73 ± 0.28 |

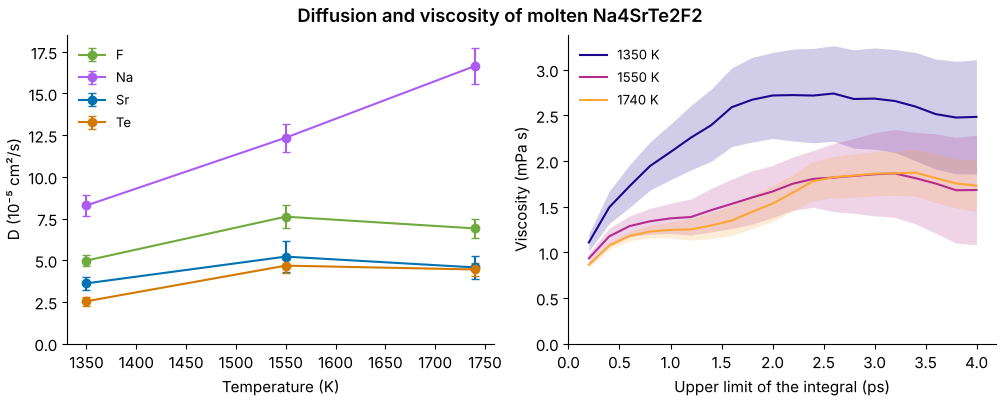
Each element's diffusion coefficient in molten Na4SrTe2F2 against temperature (left), and the Green–Kubo integral of its shear stress with its standard error (right). Its noise grows with the limit, so a viscosity is read from the first stretch that rises by under 15%, if there is one, and leaves out any later drift.

Noise grows with the limit, so the value taken is the mean over the first stretch, from 0.6, 1, 1.4 or 2 ps to twice that, in which the integral rises by under 15%. Half that stretch's change is added to its error in quadrature. Failing such a stretch the last is used, and gives only a lower limit if the rise is larger than the error. At 1350 K it is 2.65 ± 0.50 mPa s, from 1.4 to 2.8 ps. At 1550 K it is 1.35 ± 0.16 mPa s, from 0.6 to 1.2 ps. At 1740 K it is 1.23 ± 0.09 mPa s, from 0.6 to 1.2 ps.
